# Thermoelectric transport: BeXe5Cl12, polymorph S14

The bands are VASP's, in r²SCAN, with a Hubbard U where the polymorph has one.

The nominal charges in BeXe5Cl12 are Be +2, Xe +2 and Cl -1.

## Thermoelectric transport in BeXe5Cl12 (S14)

The values are those of state S14, which stands for the polymorph. The bands, and any rates of scattering, are those of the calculation of the carriers.

### From the bands alone

The Seebeck coefficient S is the mean entropy that a carrier takes with it, over its charge. It depends on how the time between collisions changes with energy, and not on its size, so with few carriers, all of one kind, the bands nearly settle it. Rigid bands are filled to each doping. Two simple models show how much it hangs on the scattering: one time for all carriers, and a rate in proportion to the density of states, as sound waves give. σ/τ is the conductivity for each second of that one time. A mean S is tr(σS)/tr σ, in which each direction counts by its conductivity, so off-diagonal terms can put it outside the three entries shown. The second model's rate can turn the sign of S, which is that model's doing and no prediction. Where heat excites about as many carriers as the doping gives, electrons and holes cancel in S, which then hangs on the gap and on the ratio of their times.

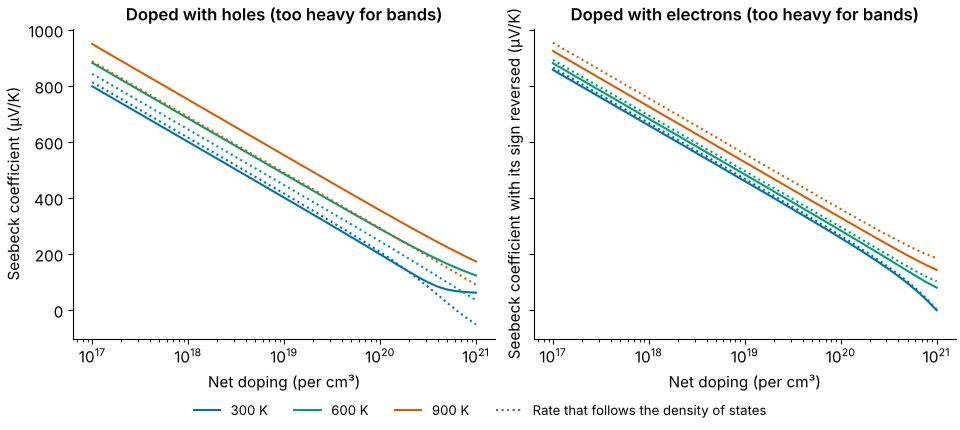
The Seebeck coefficient of BeXe5Cl12 (S14) from its bands alone, for grains side by side. Solid lines give every carrier the same time between collisions, and dotted ones a rate of scattering in proportion to the density of states. Where the carriers are too heavy for bands, the values are only formal.

With holes, which are too heavy for band transport, so that these are formal values, BoltzTraP2's sums give the following, with S in μV/K:

| T (K) | Net doping per cm³ | Fermi level into the band (eV) | S xx | S yy | S zz | Mean S | Mean S in the second model | σ/τ (S/(m s)) |
| --- | --- | --- | --- | --- | --- | --- | --- | --- |
| 300 | 10¹⁷ | −0.201 | +798 | +942 | +1127 | +799 | +814 | 5.73×10¹⁴ |
| 300 | 3×10¹⁷ | −0.172 | +704 | +847 | +1032 | +704 | +719 | 1.72×10¹⁵ |
| 300 | 10¹⁸ | −0.141 | +600 | +744 | +928 | +600 | +615 | 5.73×10¹⁵ |
| 300 | 3×10¹⁸ | −0.113 | +505 | +650 | +834 | +506 | +520 | 1.72×10¹⁶ |
| 300 | 10¹⁹ | −0.081 | +401 | +550 | +730 | +402 | +416 | 5.72×10¹⁶ |
| 300 | 3×10¹⁹ | −0.051 | +305 | +464 | +635 | +306 | +319 | 1.71×10¹⁷ |
| 300 | 10²⁰ | −0.014 | +199 | +395 | +528 | +199 | +207 | 5.59×10¹⁷ |
| 300 | 3×10²⁰ | +0.033 | +102 | +375 | +402 | +103 | +89 | 1.54×10¹⁸ |
| 300 | 10²¹ | +0.105 | +60 | +229 | +212 | +62 | −51 | 3.19×10¹⁸ |
| 600 | 10¹⁷ | −0.446 | +881 | +1059 | +1127 | +882 | +843 | 3.58×10¹⁴ |
| 600 | 3×10¹⁷ | −0.389 | +786 | +965 | +1032 | +788 | +749 | 1.07×10¹⁵ |
| 600 | 10¹⁸ | −0.327 | +682 | +861 | +929 | +684 | +645 | 3.58×10¹⁵ |
| 600 | 3×10¹⁸ | −0.270 | +588 | +766 | +834 | +589 | +550 | 1.07×10¹⁶ |
| 600 | 10¹⁹ | −0.207 | +484 | +662 | +730 | +486 | +446 | 3.56×10¹⁶ |
| 600 | 3×10¹⁹ | −0.150 | +390 | +567 | +634 | +392 | +351 | 1.06×10¹⁷ |
| 600 | 10²⁰ | −0.085 | +288 | +461 | +527 | +290 | +245 | 3.41×10¹⁷ |
| 600 | 3×10²⁰ | −0.021 | +200 | +361 | +424 | +202 | +146 | 9.32×10¹⁷ |
| 600 | 10²¹ | +0.059 | +121 | +240 | +305 | +124 | +35 | 2.32×10¹⁸ |
| 900 | 10¹⁷ | −0.728 | +948 | +1055 | +1124 | +950 | +888 | 2.16×10¹⁴ |
| 900 | 3×10¹⁷ | −0.643 | +853 | +960 | +1030 | +855 | +793 | 6.49×10¹⁴ |
| 900 | 10¹⁸ | −0.549 | +749 | +856 | +926 | +751 | +689 | 2.16×10¹⁵ |
| 900 | 3×10¹⁸ | −0.464 | +655 | +761 | +831 | +657 | +595 | 6.48×10¹⁵ |
| 900 | 10¹⁹ | −0.370 | +551 | +658 | +727 | +553 | +491 | 2.16×10¹⁶ |
| 900 | 3×10¹⁹ | −0.285 | +457 | +563 | +632 | +459 | +396 | 6.43×10¹⁶ |
| 900 | 10²⁰ | −0.190 | +354 | +458 | +528 | +356 | +292 | 2.10×10¹⁷ |
| 900 | 3×10²⁰ | −0.101 | +263 | +361 | +431 | +265 | +196 | 5.96×10¹⁷ |
| 900 | 10²¹ | +0.003 | +171 | +251 | +321 | +173 | +90 | 1.67×10¹⁸ |

With four different tenths of the k-points left out of the fit, the mean S at 300 K and 10¹⁹ holes per cm³ is +401.4, +401.3, +401.5 and +401.5.

With electrons, which are too heavy for band transport, so that these are formal values, BoltzTraP2's sums give the following, with S in μV/K:

| T (K) | Net doping per cm³ | Fermi level into the band (eV) | S xx | S yy | S zz | Mean S | Mean S in the second model | σ/τ (S/(m s)) |
| --- | --- | --- | --- | --- | --- | --- | --- | --- |
| 300 | 10¹⁷ | −0.236 | −858 | −815 | −818 | −858 | −866 | 2.79×10¹³ |
| 300 | 3×10¹⁷ | −0.207 | −763 | −721 | −723 | −763 | −771 | 8.38×10¹³ |
| 300 | 10¹⁸ | −0.176 | −660 | −617 | −619 | −659 | −668 | 2.79×10¹⁴ |
| 300 | 3×10¹⁸ | −0.148 | −565 | −522 | −524 | −564 | −573 | 8.38×10¹⁴ |
| 300 | 10¹⁹ | −0.116 | −461 | −418 | −420 | −460 | −469 | 2.79×10¹⁵ |
| 300 | 3×10¹⁹ | −0.088 | −365 | −322 | −325 | −365 | −373 | 8.31×10¹⁵ |
| 300 | 10²⁰ | −0.055 | −258 | −215 | −217 | −257 | −265 | 2.71×10¹⁶ |
| 300 | 3×10²⁰ | −0.022 | −152 | −110 | −112 | −152 | −159 | 7.55×10¹⁶ |
| 300 | 10²¹ | +0.031 | 0 | +10 | +31 | +1 | −2 | 1.53×10¹⁷ |
| 600 | 10¹⁷ | −0.491 | −881 | −905 | −860 | −881 | −893 | 1.60×10¹³ |
| 600 | 3×10¹⁷ | −0.434 | −787 | −810 | −766 | −787 | −798 | 4.80×10¹³ |
| 600 | 10¹⁸ | −0.372 | −683 | −707 | −662 | −683 | −695 | 1.60×10¹⁴ |
| 600 | 3×10¹⁸ | −0.315 | −588 | −612 | −567 | −588 | −600 | 4.80×10¹⁴ |
| 600 | 10¹⁹ | −0.252 | −484 | −509 | −463 | −484 | −496 | 1.60×10¹⁵ |
| 600 | 3×10¹⁹ | −0.195 | −389 | −415 | −369 | −389 | −401 | 4.75×10¹⁵ |
| 600 | 10²⁰ | −0.131 | −284 | −313 | −264 | −284 | −296 | 1.54×10¹⁶ |
| 600 | 3×10²⁰ | −0.068 | −186 | −227 | −167 | −186 | −200 | 4.24×10¹⁶ |
| 600 | 10²¹ | +0.016 | −80 | −171 | −72 | −80 | −104 | 9.91×10¹⁶ |
| 900 | 10¹⁷ | −0.760 | −925 | −986 | −919 | −925 | −954 | 1.11×10¹³ |
| 900 | 3×10¹⁷ | −0.674 | −830 | −891 | −824 | −830 | −860 | 3.32×10¹³ |
| 900 | 10¹⁸ | −0.581 | −726 | −788 | −721 | −727 | −756 | 1.11×10¹⁴ |
| 900 | 3×10¹⁸ | −0.496 | −632 | −693 | −626 | −632 | −661 | 3.32×10¹⁴ |
| 900 | 10¹⁹ | −0.402 | −528 | −589 | −522 | −528 | −558 | 1.10×10¹⁵ |
| 900 | 3×10¹⁹ | −0.316 | −433 | −495 | −428 | −434 | −463 | 3.29×10¹⁵ |
| 900 | 10²⁰ | −0.221 | −330 | −394 | −325 | −330 | −361 | 1.07×10¹⁶ |
| 900 | 3×10²⁰ | −0.130 | −236 | −305 | −234 | −237 | −270 | 3.03×10¹⁶ |
| 900 | 10²¹ | −0.017 | −143 | −220 | −152 | −143 | −185 | 8.20×10¹⁶ |

With four different tenths of the k-points left out of the fit, the mean S at 300 K and 10¹⁹ electrons per cm³ is −460.2, −460.2, −460.3 and −460.2.

### Limits

The error bar on a Seebeck coefficient from the bands alone is its largest change when a tenth of the k-points is left out of the fit. That covers the sampling alone, and not the functional or the model. No power factor is given for holes. The holes' conductivity mass is over 3 electron masses, so they would go only about an atomic spacing between collisions, and band transport doesn't describe them. No power factor is given for electrons. The electrons' conductivity mass is over 3 electron masses, so they would go only about an atomic spacing between collisions, and band transport doesn't describe them. The holes are so heavy that they may hop, and the Seebeck coefficient of a band then doesn't apply. The electrons are so heavy that they may hop, and the Seebeck coefficient of a band then doesn't apply. The bands are taken as rigid, and as they are at 0 K. Whether the crystal can be doped so far, or survives these temperatures, isn't decided here.
